# Powder patterns and thermal motion: Zn4Cu5Si2, polymorph F1

DFT here is VASP in r²SCAN+rVV10.

Zn4Cu5Si2 is treated as an alloy, with no charges.

The phonons here are calculated in the learned interatomic potential that was used for the structure search.

A powder pattern is how a laboratory would recognise the phase. The lines' places follow from the cell by Bragg's law, λ = 2d sin θ, and their strengths from the structure factor F = Σ f·exp(−2π² g·U·g)·exp(2πi g·r), summed over the atoms. Here g is the reciprocal vector of length 1/d, r an atom's place, U its tensor of mean square displacements, and f its scattering strength. For X-rays f starts at the atomic number and falls with sin θ/λ, and for neutrons it's a fixed length, which doesn't grow with the atomic number. Both come from standard tables for neutral, natural atoms. The wavelength is set to λ = 1.5406 Å (copper Kα₁) throughout.

Polymorph F1's values are those of ordering F1-1 (P2/m, 22 atoms) alone. It stands for 100% of the weight at 300 K, which is its own and that of any other orderings that weren't calculated and are assigned to it. It is periodic, so disorder among the sites isn't included.

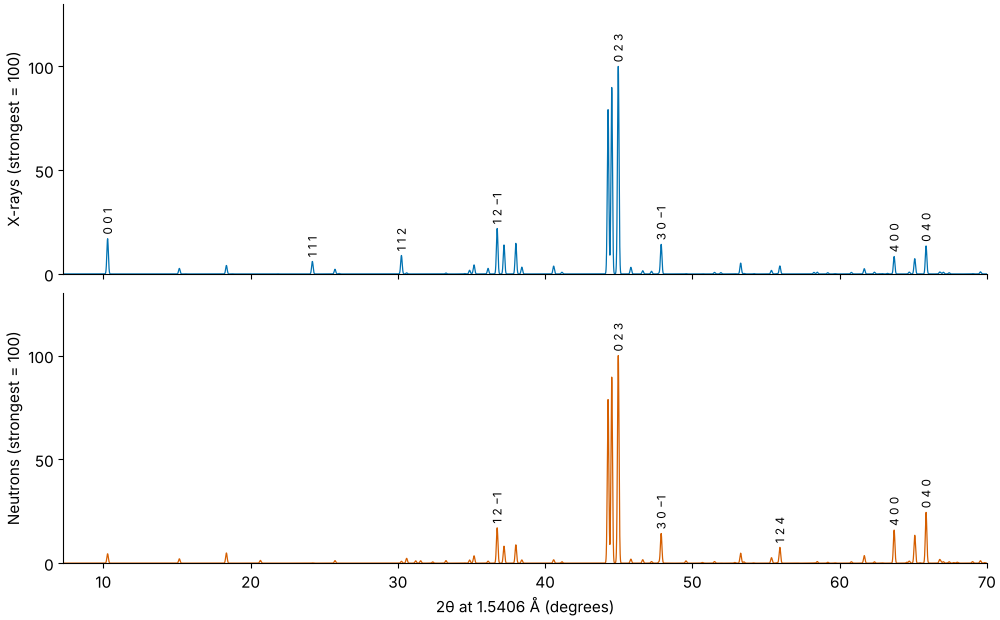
The calculated powder pattern of F1, for X-rays (top) and neutrons (bottom). Lines are given a full width of 0.12°, and some strong peaks are labelled, in the conventional cell of F1, by the reflection that adds the most at their top.

## Polymorph F1

DFT's static cell, in P2/m, has a = 5.837, b = 5.585 and c = 8.546 Å, with α = 90.0°, β = 90.0° and γ = 90.0°. The thermal strain comes from the learned potential's phonons in twelve strained cells. To first order it is the elastic compliance times Σ E·γ/V, where E is a mode's energy with its zero-point part, γ its Grüneisen tensor and V the volume. At 300 K that gives 0.03%, 1.46% and 0.50% along a, b and c. The cell then has a = 5.838, b = 5.667 and c = 8.589 Å, with α = 90.0°, β = 90.0° and γ = 90.0°, which is 2.0% larger in volume. The fractional coordinates are left as DFT's.

### Thermal motion

An atom of mass m has U = Σ E·e·e*/(m·ω²), averaged over the mesh's wave vectors and summed over the branches, where E is a mode's energy with its zero-point part and e the atom's part of its eigenvector. These come from the learned potential's harmonic phonons, on a mesh of 10×10×6. A finite mesh misses a little of the longest waves' motion. At 300 K the distinct sites have the following, in Å², with B = 8π²U for the mean.

| Element and Wyckoff letter | x | y | z | Least U | Middle | Greatest | Mean U | B |
| --- | --- | --- | --- | --- | --- | --- | --- | --- |
| Si n | 0.2440 | 0.5000 | 0.6726 | 0.0061 | 0.0068 | 0.0081 | 0.0070 | 0.55 |
| Si m | 0.7732 | 0.0000 | 0.6555 | 0.0064 | 0.0070 | 0.0095 | 0.0076 | 0.60 |
| Cu o | 0.5203 | 0.2520 | 0.8002 | 0.0074 | 0.0083 | 0.0142 | 0.0100 | 0.79 |
| Cu l | 0.5000 | 0.7462 | 0.5000 | 0.0067 | 0.0101 | 0.0123 | 0.0097 | 0.77 |
| Cu o | 0.0129 | 0.7477 | 0.1604 | 0.0082 | 0.0094 | 0.0108 | 0.0094 | 0.75 |
| Zn n | 0.1803 | 0.5000 | 0.3781 | 0.0063 | 0.0137 | 0.0143 | 0.0115 | 0.91 |
| Zn m | 0.7912 | 0.0000 | 0.3536 | 0.0067 | 0.0117 | 0.0168 | 0.0118 | 0.93 |
| Zn n | 0.7232 | 0.5000 | 0.0093 | 0.0073 | 0.0082 | 0.0087 | 0.0081 | 0.64 |
| Zn m | 0.2759 | 0.0000 | 0.9919 | 0.0082 | 0.0086 | 0.0093 | 0.0087 | 0.69 |

| T (K) | Mean U of Si | Mean U of Cu | Mean U of Zn |
| --- | --- | --- | --- |
| 0 | 0.0026 | 0.0022 | 0.0022 |
| 100 | 0.0034 | 0.0038 | 0.0038 |
| 200 | 0.0052 | 0.0066 | 0.0068 |
| 300 | 0.0073 | 0.0097 | 0.0100 |
| 400 | 0.0095 | 0.0128 | 0.0132 |
| 600 | 0.0139 | 0.0191 | 0.0197 |
| 900 | 0.0207 | 0.0286 | 0.0295 |

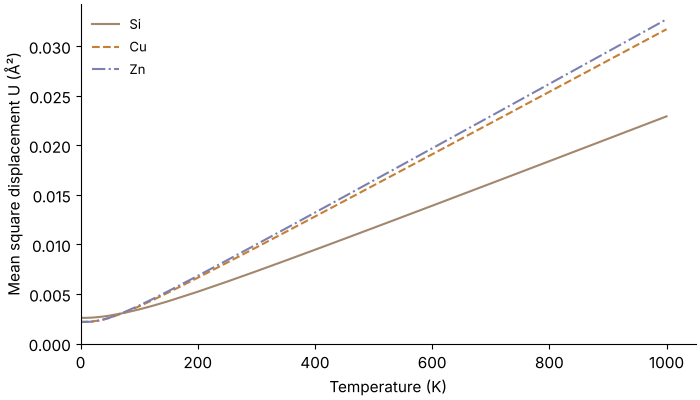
The harmonic mean square displacement along one direction in F1, averaged over directions and over each element's atoms. What remains at 0 K is zero-point motion.

### The strongest X-ray line, worked through

For 2 2 0, d = 2.0332 Å, so 2θ = 44.53° and sin θ/λ = 0.2459 per Å. Each element's sum is over its atoms in the calculated cell of 22, and holds their phases and thermal factors.

| Element | f (electrons) | Sum, real part | Imaginary part |
| --- | --- | --- | --- |
| Si | 8.92 | −3.777 | 0.000 |
| Cu | 21.84 | −9.325 | 0.000 |
| Zn | 22.63 | −6.490 | 0.000 |

Adding f times each sum gives |F| = 384.2 electrons. The line's strength is |F|² times the number of equivalent reflections, 4, times the Lorentz and polarisation factor (1 + cos²2θ)/(sin²θ·cos θ) = 11.4. Neutrons have the same form without the factor 1 + cos²2θ.

### Lines

From 2θ = 3.1° to 70°, 51 distinct reflections reach 1% of the strongest for X-rays or for neutrons. Reflections that overlap are listed apart.

| h k l | d (Å) | 2θ (°) | Equivalents | X-ray F (electrons) | X-ray strength (strongest = 100) | Neutron F (fm) | Neutron strength (strongest = 100) |
| --- | --- | --- | --- | --- | --- | --- | --- |
| 0 0 1 | 8.5892 | 10.29 | 2 | 50.8 | 18.9 | 9.7 | 5.0 |
| 1 0 0 | 5.8385 | 15.16 | 2 | 29.8 | 3.0 | 9.7 | 2.3 |
| 1 0 −1 | 4.8293 | 18.36 | 2 | 36.4 | 3.0 | 14.9 | 3.8 |
| 1 0 1 | 4.8278 | 18.36 | 2 | 26.3 | 1.6 | 9.9 | 1.7 |
| 0 0 2 | 4.2946 | 20.67 | 2 | 3.7 | 0.0 | 10.4 | 1.5 |
| 1 1 −1 | 3.6756 | 24.19 | 4 | 30.9 | 2.4 | 1.0 | 0.0 |
| 1 1 1 | 3.6750 | 24.20 | 4 | 41.1 | 4.3 | 2.5 | 0.1 |
| 1 0 −2 | 3.4600 | 25.73 | 2 | 30.5 | 1.0 | 7.0 | 0.4 |
| 1 0 2 | 3.4590 | 25.73 | 2 | 36.5 | 1.5 | 10.2 | 0.9 |
| 1 1 −2 | 2.9531 | 30.24 | 4 | 52.1 | 4.3 | 5.3 | 0.4 |
| 1 1 2 | 2.9524 | 30.25 | 4 | 59.5 | 5.6 | 7.0 | 0.6 |
| 2 0 0 | 2.9192 | 30.60 | 2 | 27.4 | 0.6 | 20.1 | 2.6 |
| 0 0 3 | 2.8631 | 31.22 | 2 | 6.3 | 0.0 | 14.2 | 1.2 |
| 0 2 0 | 2.8334 | 31.55 | 2 | 1.8 | 0.0 | 14.6 | 1.3 |
| 0 2 1 | 2.6908 | 33.27 | 4 | 19.3 | 0.5 | 11.2 | 1.4 |
| 1 0 3 | 2.5703 | 34.88 | 2 | 41.5 | 1.0 | 12.4 | 0.8 |
| 1 2 0 | 2.5491 | 35.18 | 4 | 64.8 | 4.8 | 19.9 | 3.9 |
| 2 1 −1 | 2.4844 | 36.12 | 4 | 32.6 | 1.1 | 6.2 | 0.4 |
| 2 1 1 | 2.4840 | 36.13 | 4 | 41.3 | 1.8 | 8.8 | 0.7 |
| 1 2 −1 | 2.4438 | 36.75 | 4 | 134.1 | 18.7 | 40.0 | 14.5 |
| 1 2 1 | 2.4437 | 36.75 | 4 | 74.2 | 5.7 | 22.2 | 4.5 |
| 2 0 −2 | 2.4146 | 37.21 | 2 | 137.4 | 9.5 | 35.9 | 5.7 |
| 2 0 2 | 2.4139 | 37.22 | 2 | 109.8 | 6.1 | 27.8 | 3.4 |
| 0 2 2 | 2.3651 | 38.02 | 4 | 130.5 | 16.4 | 33.9 | 9.8 |
| 1 1 −3 | 2.3413 | 38.42 | 4 | 44.5 | 1.9 | 9.9 | 0.8 |
| 1 1 3 | 2.3408 | 38.43 | 4 | 43.6 | 1.8 | 10.4 | 0.9 |
| 2 1 −2 | 2.2214 | 40.58 | 4 | 57.6 | 2.8 | 12.1 | 1.1 |
| 2 1 2 | 2.2208 | 40.59 | 4 | 41.9 | 1.5 | 9.7 | 0.7 |
| 2 0 −3 | 2.0444 | 44.27 | 2 | 321.5 | 35.5 | 105.3 | 36.1 |
| 2 0 3 | 2.0437 | 44.28 | 2 | 395.1 | 53.5 | 127.2 | 52.7 |
| 2 2 0 | 2.0332 | 44.53 | 4 | 384.2 | 100.0 | 124.5 | 100.0 |
| 1 0 −4 | 2.0155 | 44.94 | 2 | 225.6 | 16.9 | 72.1 | 16.5 |
| 1 0 4 | 2.0151 | 44.95 | 2 | 101.6 | 3.4 | 35.9 | 4.1 |
| 0 2 3 | 2.0139 | 44.98 | 4 | 378.4 | 94.8 | 122.3 | 94.8 |
| 2 2 1 | 1.9784 | 45.83 | 4 | 68.3 | 3.0 | 17.9 | 2.0 |
| 3 0 0 | 1.9462 | 46.63 | 2 | 75.1 | 1.7 | 24.9 | 1.9 |
| 2 1 −3 | 1.9231 | 47.23 | 4 | 44.5 | 1.2 | 10.8 | 0.7 |
| 3 0 −1 | 1.8982 | 47.88 | 2 | 217.9 | 13.6 | 68.7 | 13.5 |
| 3 0 1 | 1.8979 | 47.89 | 2 | 83.8 | 2.0 | 23.7 | 1.6 |
| 2 2 2 | 1.8375 | 49.57 | 4 | 14.0 | 0.1 | 13.8 | 1.0 |
| 0 0 5 | 1.7178 | 53.28 | 2 | 160.8 | 5.8 | 47.4 | 5.4 |
| 2 2 −3 | 1.6579 | 55.37 | 4 | 24.6 | 0.3 | 17.9 | 1.4 |
| 2 2 3 | 1.6575 | 55.38 | 4 | 10.1 | 0.0 | 16.2 | 1.2 |
| 1 2 −4 | 1.6424 | 55.94 | 4 | 38.7 | 0.6 | 23.1 | 2.4 |
| 1 2 4 | 1.6422 | 55.95 | 4 | 94.9 | 3.6 | 37.3 | 6.1 |
| 3 2 2 | 1.5026 | 61.68 | 4 | 92.1 | 2.7 | 32.5 | 4.0 |
| 4 0 0 | 1.4596 | 63.71 | 2 | 249.0 | 9.4 | 99.1 | 17.8 |
| 4 0 1 | 1.4389 | 64.73 | 2 | 74.7 | 0.8 | 23.9 | 1.0 |
| 0 0 6 | 1.4315 | 65.11 | 2 | 234.4 | 7.9 | 91.7 | 14.8 |
| 0 4 0 | 1.4167 | 65.87 | 2 | 326.9 | 15.0 | 125.7 | 27.3 |
| 3 2 3 | 1.3993 | 66.80 | 4 | 56.5 | 0.9 | 21.8 | 1.6 |

## Limits

As a test, six supercells were drawn from the harmonic phonons' own distribution of displacements, with zero-point motion. This is the rms force that the harmonic constants miss in them, as a share of the whole, at the first of 100, 300 and 600 K where it passes 40%. The test's supercell is smaller than the phonons', and has harmonic constants of its own. A large share need not shift an element's mean frequency much.

| T (K) | All atoms of F1 | Si | Cu | Zn |
| --- | --- | --- | --- | --- |
| 600 | 42% | 38% | 43% | 43% |

Texture, absorption, anomalous scattering and diffuse scattering are left out. Each ordering is periodic, so lines that come only from its order would be weaker, broader or absent in a disordered sample. In F1 42% of the rms force at 600 K isn't harmonic, so its values at that temperature and above are rough.

Further known sources of error: an incomplete relaxation.
